# Inelastic neutron scattering: CrGaPRu3O9, polymorph F2

The nominal charges in CrGaPRu3O9 are Cr +3, Ga +3, P +3, Ru +3 and O -2.

The phonons here are calculated in the learned interatomic potential that was used for the structure search.

A neutron that creates a phonon loses that phonon's energy, so the scattering at each momentum transfer Q maps the spectrum. For one mode of angular frequency ω and eigenvector e, the strength is |Σ b·exp(−Q·U·Q/2)·(Q·e)/√m|²·(n + 1)·ħ/(2ω). Σ runs over the primitive cell's N atoms, b is the natural element's coherent scattering length in pymatgen's table, U the atom's mean square displacement, m its mass and n the mode's occupation. The dynamical matrix is taken at Q with the atoms' positions in its phases, so e already holds the phase factor through which the atoms interfere. S(Q, E) is the sum of the strengths in an energy bin, averaged over the directions of Q, and divided by N and by the bin's width. Modes under 0.1 THz are left out.

Polymorph F2 is an ensemble of orderings, and the values are those of ordering F2-1 (P1, 60 atoms) alone. It stands for 97% of the weight at 300 K, which is its own and that of any other orderings that weren't calculated and are assigned to it. It is periodic, so disorder among the sites isn't included.

## Polymorph F2

The phonons are the learned potential's, from a supercell of 3540 atoms. In each of 40 shells of Q, 0.25 1/Å thick, 100 vectors were drawn at random. The table gives S(Q, E) in thousandths of fm² per meV and atom, averaged over ranges of Q in 1/Å. Empty rows are skipped. Below the optical modes the scattering comes from few of the vectors, and is the least sure. Warming fills the low modes, but its thermal factor also weakens every one-phonon line, so the warm spectrum can lie under the cold one at high energies.

| Energy (meV) | 20 K, Q 0 to 2 | 20 K, Q 2 to 4 | 20 K, Q 4 to 6 | 20 K, Q 6 to 8 | 20 K, Q 8 to 10 | 300 K, Q 2 to 10 |
| --- | --- | --- | --- | --- | --- | --- |
| 0.0 to 2.6 | 0.0 | 0.7 | 2.3 | 0.5 | 2.6 | 13.1 |
| 2.6 to 5.2 | 0.1 | 2.6 | 7.1 | 12.1 | 25.5 | 62.4 |
| 5.2 to 7.8 | 0.3 | 7.0 | 16.8 | 34.9 | 39.9 | 91.1 |
| 7.8 to 10.4 | 0.7 | 8.5 | 23.0 | 45.7 | 64.8 | 99.8 |
| 10.4 to 13.0 | 1.0 | 9.8 | 25.2 | 51.0 | 71.4 | 89.6 |
| 13.0 to 15.6 | 1.0 | 13.1 | 32.5 | 65.8 | 94.9 | 100.8 |
| 15.6 to 18.2 | 0.9 | 11.9 | 28.7 | 56.1 | 81.2 | 78.3 |
| 18.2 to 20.8 | 1.0 | 12.0 | 29.8 | 59.6 | 87.0 | 74.6 |
| 20.8 to 23.4 | 1.3 | 14.1 | 35.7 | 69.4 | 102.5 | 80.6 |
| 23.4 to 26.0 | 1.1 | 12.9 | 31.1 | 64.2 | 94.3 | 68.9 |
| 26.0 to 28.6 | 1.0 | 10.0 | 25.9 | 49.9 | 73.6 | 51.2 |
| 28.6 to 31.2 | 1.0 | 9.1 | 22.8 | 44.6 | 65.7 | 43.8 |
| 31.2 to 33.8 | 1.0 | 8.1 | 22.3 | 40.3 | 62.8 | 39.4 |
| 33.8 to 36.4 | 0.9 | 7.8 | 20.4 | 36.3 | 57.4 | 34.5 |
| 36.4 to 39.0 | 0.8 | 6.4 | 18.1 | 30.1 | 48.4 | 28.1 |
| 39.0 to 41.6 | 0.8 | 7.0 | 19.6 | 31.8 | 52.6 | 29.7 |
| 41.6 to 44.2 | 0.8 | 6.4 | 16.7 | 28.7 | 45.9 | 25.4 |
| 44.2 to 46.8 | 0.6 | 4.8 | 14.1 | 22.2 | 37.1 | 20.2 |
| 46.8 to 49.4 | 0.4 | 3.5 | 8.4 | 15.0 | 23.4 | 12.7 |
| 49.4 to 52.0 | 0.4 | 3.5 | 9.6 | 17.0 | 25.9 | 13.6 |
| 52.0 to 54.6 | 0.6 | 5.0 | 14.4 | 23.5 | 36.9 | 19.4 |
| 54.6 to 57.2 | 1.1 | 6.9 | 19.7 | 34.4 | 53.1 | 27.6 |
| 57.2 to 59.8 | 1.2 | 8.2 | 22.2 | 39.2 | 59.8 | 31.1 |
| 59.8 to 62.4 | 1.5 | 9.0 | 24.3 | 42.4 | 65.5 | 33.7 |
| 62.4 to 65.0 | 1.3 | 8.5 | 23.3 | 41.1 | 62.2 | 32.3 |
| 65.0 to 67.6 | 1.3 | 8.8 | 24.4 | 42.2 | 65.2 | 33.4 |
| 67.6 to 70.2 | 1.3 | 7.3 | 21.3 | 37.0 | 59.3 | 29.0 |
| 70.2 to 72.8 | 1.0 | 5.6 | 15.8 | 27.2 | 42.6 | 21.2 |
| 72.8 to 75.4 | 0.6 | 3.0 | 9.0 | 15.2 | 25.5 | 12.1 |
| 75.4 to 78.0 | 0.8 | 4.0 | 13.0 | 21.0 | 34.9 | 16.7 |
| 78.0 to 80.6 | 1.0 | 4.8 | 14.3 | 23.5 | 39.7 | 18.8 |
| 80.6 to 83.2 | 0.6 | 3.1 | 8.8 | 15.4 | 25.6 | 11.9 |
| 83.2 to 85.8 | 0.0 | 0.0 | 0.1 | 0.2 | 0.1 | 0.1 |
| 85.8 to 88.4 | 0.6 | 2.7 | 7.6 | 12.5 | 21.9 | 10.1 |
| 88.4 to 91.0 | 0.2 | 0.8 | 2.3 | 3.9 | 6.7 | 3.1 |
| 91.0 to 93.6 | 0.2 | 0.9 | 2.4 | 4.1 | 7.0 | 3.3 |
| 93.6 to 96.2 | 0.5 | 2.6 | 6.8 | 12.4 | 20.0 | 9.5 |
| 111.8 to 114.4 | 0.2 | 1.7 | 2.9 | 6.7 | 9.1 | 4.6 |
| 117.0 to 119.6 | 0.1 | 0.7 | 1.3 | 3.3 | 3.9 | 1.9 |
| 119.6 to 122.2 | 0.4 | 1.9 | 4.2 | 10.0 | 12.2 | 6.2 |
| 122.2 to 124.8 | 0.5 | 2.7 | 5.2 | 12.6 | 16.6 | 7.9 |
| 130.0 to 132.6 | 0.1 | 0.6 | 1.1 | 3.1 | 3.7 | 1.9 |
| 132.6 to 135.2 | 0.1 | 0.6 | 1.1 | 3.1 | 3.7 | 1.9 |
| 137.8 to 140.4 | 0.1 | 0.7 | 1.0 | 2.7 | 3.0 | 1.6 |
| 143.0 to 145.6 | 0.1 | 0.7 | 1.0 | 2.6 | 2.9 | 1.5 |
| 148.2 to 150.8 | 0.1 | 0.7 | 0.9 | 2.5 | 2.9 | 1.6 |
| 153.4 to 156.0 | 0.1 | 0.6 | 0.9 | 2.6 | 2.9 | 1.6 |

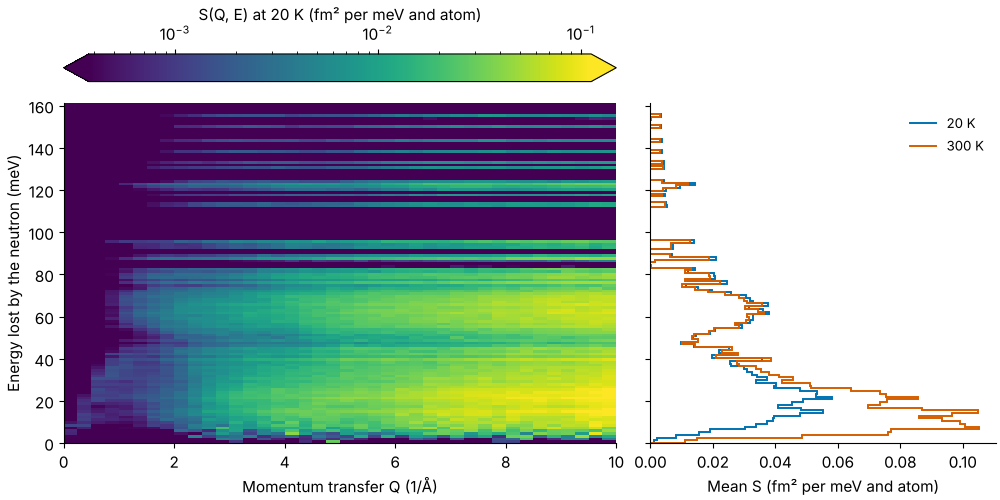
The coherent one-phonon scattering by a powder of F2 at 20 K (left, on a logarithmic scale), and its mean over Q from 2 to 10 1/Å at two temperatures (right). The speckle comes from sampling 100 vectors in each shell of Q.

These are the peaks of the mean spectrum at 20 K. A peak is a bin, 1.30 meV wide, that stands over three combined standard errors above the dip between it and any higher one. The search starts after the first bin that lies wholly above 0.1 THz, and at most the ten highest are listed.

| Energy (meV) | THz | S (fm² per meV and atom) | Standard error of S over ten batches of directions |
| --- | --- | --- | --- |
| 15.0 | 3.62 | 0.0553 | ±0.0006 |
| 21.5 | 5.19 | 0.0580 | ±0.0004 |
| 30.6 | 7.39 | 0.0372 | ±0.0002 |
| 39.7 | 9.59 | 0.0358 | ±0.0004 |
| 42.3 | 10.22 | 0.0269 | ±0.0004 |
| 44.9 | 10.85 | 0.0251 | ±0.0003 |
| 61.8 | 14.93 | 0.0379 | ±0.0004 |
| 65.7 | 15.87 | 0.0375 | ±0.0004 |
| 76.1 | 18.39 | 0.0244 | ±0.0005 |
| 87.8 | 21.22 | 0.0208 | ±0.0003 |

## Limits

The bars cover the sampling alone. Incoherent scattering, absorption, scattering by several phonons and the modes' widths are left out, as is which Q and E an instrument can reach. No separate long-range electric term is added to the phonons, so the splitting of longitudinal from transverse optical modes is missing at Γ and rough near it. The potential has no spins, and magnetic scattering is left out.
